# Inelastic neutron scattering: BaSr2Br3Cl3, polymorph F2

The nominal charges in BaSr2Br3Cl3 are Ba +2, Sr +2, Br -1 and Cl -1.

The phonons here are calculated in the learned interatomic potential that was used for the structure search.

A neutron that creates a phonon loses that phonon's energy, so the scattering at each momentum transfer Q maps the spectrum. For one mode of angular frequency ω and eigenvector e, the strength is |Σ b·exp(−Q·U·Q/2)·(Q·e)/√m|²·(n + 1)·ħ/(2ω). Σ runs over the primitive cell's N atoms, b is the natural element's coherent scattering length in pymatgen's table, U the atom's mean square displacement, m its mass and n the mode's occupation. The dynamical matrix is taken at Q with the atoms' positions in its phases, so e already holds the phase factor through which the atoms interfere. S(Q, E) is the sum of the strengths in an energy bin, averaged over the directions of Q, and divided by N and by the bin's width. Modes under 0.1 THz are left out.

Polymorph F2 is an ensemble of orderings. This covers ordering F2-9 (P2_1/m, 18 atoms) and ordering F2-1 (P2_1/m, 18 atoms), which stand for 71% and 28% of its weight at 300 K, each for itself and for any uncalculated orderings that are assigned to it.

## Ordering F2-9

The phonons are the learned potential's, from a supercell of 216 atoms. In each of 40 shells of Q, 0.25 1/Å thick, 100 vectors were drawn at random. The table gives S(Q, E) in thousandths of fm² per meV and atom, averaged over ranges of Q in 1/Å. Empty rows are skipped. Below the optical modes the scattering comes from few of the vectors, and is the least sure. Warming fills the low modes, but its thermal factor also weakens every one-phonon line, so the warm spectrum can lie under the cold one at high energies.

| Energy (meV) | 20 K, Q 0 to 2 | 20 K, Q 2 to 4 | 20 K, Q 4 to 6 | 20 K, Q 6 to 8 | 20 K, Q 8 to 10 | 300 K, Q 2 to 10 |
| --- | --- | --- | --- | --- | --- | --- |
| 0.0 to 0.8 | 0.2 | 0.0 | 21.6 | 0.0 | 39.7 | 95.8 |
| 0.8 to 1.5 | 0.2 | 6.9 | 37.9 | 110.8 | 123.2 | 424.2 |
| 1.5 to 2.3 | 0.4 | 20.7 | 48.8 | 68.9 | 114.9 | 336.4 |
| 2.3 to 3.1 | 0.4 | 22.9 | 46.0 | 131.7 | 147.8 | 387.2 |
| 3.1 to 3.8 | 1.5 | 28.9 | 64.4 | 91.1 | 169.0 | 333.8 |
| 3.8 to 4.6 | 1.3 | 28.1 | 98.4 | 162.8 | 199.8 | 401.8 |
| 4.6 to 5.4 | 1.8 | 44.5 | 107.9 | 205.8 | 317.1 | 478.4 |
| 5.4 to 6.1 | 3.0 | 49.7 | 129.8 | 241.7 | 370.0 | 504.6 |
| 6.1 to 6.9 | 4.9 | 78.6 | 189.5 | 393.5 | 489.7 | 676.9 |
| 6.9 to 7.7 | 7.2 | 77.8 | 217.7 | 367.0 | 624.3 | 671.3 |
| 7.7 to 8.4 | 8.9 | 87.6 | 237.9 | 425.2 | 688.8 | 691.1 |
| 8.4 to 9.2 | 9.7 | 103.4 | 272.7 | 476.6 | 729.3 | 709.6 |
| 9.2 to 10.0 | 11.0 | 102.3 | 284.9 | 513.7 | 728.8 | 681.0 |
| 10.0 to 10.7 | 11.3 | 102.3 | 267.1 | 468.3 | 717.1 | 605.6 |
| 10.7 to 11.5 | 13.0 | 105.0 | 258.6 | 465.9 | 766.2 | 581.3 |
| 11.5 to 12.3 | 14.4 | 105.5 | 278.2 | 503.4 | 725.8 | 571.5 |
| 12.3 to 13.0 | 9.3 | 66.5 | 177.2 | 340.4 | 477.3 | 359.8 |
| 13.0 to 13.8 | 7.8 | 51.4 | 127.7 | 233.3 | 342.8 | 247.6 |
| 13.8 to 14.6 | 2.6 | 19.5 | 50.3 | 87.9 | 151.0 | 97.6 |
| 14.6 to 15.4 | 4.9 | 33.6 | 92.6 | 163.8 | 241.6 | 164.8 |
| 15.4 to 16.1 | 3.2 | 25.7 | 75.3 | 121.4 | 204.5 | 126.1 |
| 16.1 to 16.9 | 2.6 | 20.2 | 48.3 | 85.6 | 141.6 | 85.8 |
| 16.9 to 17.7 | 0.8 | 7.5 | 20.9 | 30.4 | 54.7 | 32.2 |
| 17.7 to 18.4 | 0.4 | 2.1 | 15.3 | 19.6 | 30.6 | 18.6 |
| 18.4 to 19.2 | 3.9 | 23.6 | 69.6 | 96.2 | 170.4 | 98.4 |
| 19.2 to 20.0 | 6.9 | 51.1 | 126.5 | 270.4 | 335.9 | 207.1 |
| 20.0 to 20.7 | 14.3 | 87.2 | 236.3 | 407.6 | 607.6 | 342.8 |
| 20.7 to 21.5 | 21.8 | 135.0 | 347.5 | 605.6 | 957.1 | 509.1 |
| 21.5 to 22.3 | 19.2 | 122.6 | 313.6 | 552.9 | 854.2 | 450.0 |
| 22.3 to 23.0 | 7.9 | 51.2 | 118.4 | 231.3 | 347.7 | 180.2 |
| 23.0 to 23.8 | 10.5 | 62.0 | 160.1 | 293.1 | 451.4 | 229.7 |
| 23.8 to 24.6 | 13.6 | 81.8 | 209.9 | 361.3 | 546.6 | 280.9 |
| 24.6 to 25.3 | 7.0 | 41.6 | 99.9 | 210.3 | 294.3 | 148.1 |
| 25.3 to 26.1 | 9.0 | 43.9 | 117.1 | 209.0 | 291.3 | 152.5 |
| 26.1 to 26.9 | 7.9 | 36.9 | 90.9 | 182.0 | 218.1 | 120.5 |
| 26.9 to 27.6 | 9.3 | 59.2 | 138.9 | 257.1 | 377.4 | 186.2 |
| 27.6 to 28.4 | 1.4 | 8.6 | 24.9 | 41.8 | 56.4 | 29.3 |
| 28.4 to 29.2 | 0.6 | 3.4 | 8.3 | 15.4 | 18.9 | 10.4 |
| 29.2 to 29.9 | 0.2 | 0.8 | 1.5 | 3.2 | 3.7 | 2.0 |

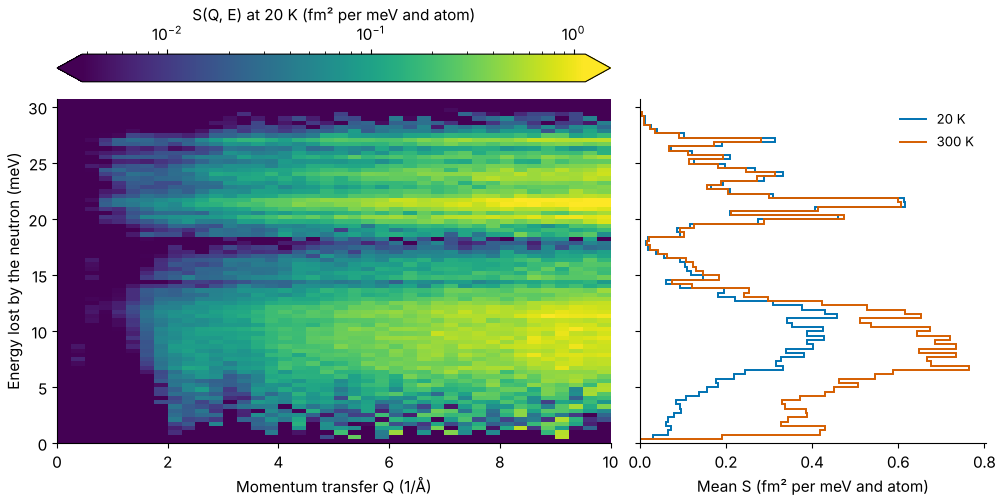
The coherent one-phonon scattering by a powder of ordering F2-9 at 20 K (left, on a logarithmic scale), and its mean over Q from 2 to 10 1/Å at two temperatures (right). The speckle comes from sampling 100 vectors in each shell of Q.

These are the peaks of the mean spectrum at 20 K. A peak is a bin, 0.38 meV wide, that stands over three combined standard errors above the dip between it and any higher one. The search starts after the first bin that lies wholly above 0.1 THz, and at most the ten highest are listed.

| Energy (meV) | THz | S (fm² per meV and atom) | Standard error of S over ten batches of directions |
| --- | --- | --- | --- |
| 7.9 | 1.90 | 0.3816 | ±0.0106 |
| 9.4 | 2.27 | 0.4265 | ±0.0120 |
| 11.3 | 2.74 | 0.4572 | ±0.0129 |
| 14.8 | 3.57 | 0.1470 | ±0.0039 |
| 20.1 | 4.87 | 0.4608 | ±0.0066 |
| 21.3 | 5.15 | 0.6149 | ±0.0093 |
| 24.0 | 5.80 | 0.3315 | ±0.0114 |
| 25.5 | 6.17 | 0.2089 | ±0.0053 |
| 27.1 | 6.54 | 0.3148 | ±0.0094 |

## Ordering F2-1

The phonons are the learned potential's, from a supercell of 216 atoms. In each of 40 shells of Q, 0.25 1/Å thick, 100 vectors were drawn at random. The table gives S(Q, E) in thousandths of fm² per meV and atom, averaged over ranges of Q in 1/Å. Empty rows are skipped. Below the optical modes the scattering comes from few of the vectors, and is the least sure. Warming fills the low modes, but its thermal factor also weakens every one-phonon line, so the warm spectrum can lie under the cold one at high energies.

| Energy (meV) | 20 K, Q 0 to 2 | 20 K, Q 2 to 4 | 20 K, Q 4 to 6 | 20 K, Q 6 to 8 | 20 K, Q 8 to 10 | 300 K, Q 2 to 10 |
| --- | --- | --- | --- | --- | --- | --- |
| 0.0 to 0.8 | 0.2 | 0.8 | 0.0 | 10.6 | 105.9 | 186.0 |
| 0.8 to 1.5 | 0.2 | 13.9 | 75.2 | 126.2 | 28.7 | 420.7 |
| 1.5 to 2.3 | 0.4 | 18.3 | 64.6 | 109.9 | 215.6 | 507.3 |
| 2.3 to 3.0 | 0.3 | 23.7 | 45.6 | 130.2 | 187.8 | 420.9 |
| 3.0 to 3.8 | 0.6 | 19.3 | 55.0 | 111.4 | 208.2 | 362.7 |
| 3.8 to 4.5 | 2.1 | 32.9 | 82.5 | 133.6 | 185.1 | 369.9 |
| 4.5 to 5.3 | 1.9 | 43.4 | 103.1 | 120.4 | 259.8 | 393.0 |
| 5.3 to 6.0 | 2.1 | 49.3 | 110.2 | 231.3 | 312.1 | 464.7 |
| 6.0 to 6.8 | 2.9 | 50.1 | 130.7 | 294.0 | 363.4 | 502.4 |
| 6.8 to 7.5 | 6.2 | 75.0 | 204.8 | 393.9 | 617.8 | 695.1 |
| 7.5 to 8.3 | 7.8 | 87.2 | 243.8 | 435.4 | 636.7 | 710.8 |
| 8.3 to 9.0 | 6.8 | 85.9 | 218.7 | 359.7 | 594.6 | 587.0 |
| 9.0 to 9.8 | 9.2 | 94.9 | 275.5 | 474.1 | 723.1 | 674.5 |
| 9.8 to 10.5 | 12.7 | 110.5 | 278.2 | 484.1 | 752.2 | 653.8 |
| 10.5 to 11.3 | 15.3 | 117.8 | 290.4 | 571.7 | 786.2 | 672.7 |
| 11.3 to 12.0 | 15.1 | 110.7 | 287.3 | 484.2 | 784.8 | 596.2 |
| 12.0 to 12.8 | 10.2 | 70.1 | 178.1 | 331.2 | 511.1 | 374.0 |
| 12.8 to 13.6 | 10.2 | 66.3 | 174.0 | 325.7 | 506.9 | 352.9 |
| 13.6 to 14.3 | 4.0 | 28.2 | 77.9 | 151.7 | 191.6 | 146.7 |
| 14.3 to 15.1 | 2.7 | 29.7 | 70.0 | 119.6 | 175.6 | 124.7 |
| 15.1 to 15.8 | 4.1 | 35.1 | 91.4 | 175.6 | 263.4 | 169.9 |
| 15.8 to 16.6 | 3.6 | 26.6 | 67.6 | 124.4 | 175.2 | 116.9 |
| 16.6 to 17.3 | 1.5 | 11.8 | 34.2 | 55.6 | 92.9 | 55.6 |
| 17.3 to 18.1 | 1.5 | 6.3 | 22.2 | 40.6 | 37.0 | 30.7 |
| 18.1 to 18.8 | 6.9 | 44.8 | 125.0 | 210.9 | 349.0 | 196.4 |
| 18.8 to 19.6 | 14.1 | 97.9 | 261.9 | 455.6 | 691.3 | 400.8 |
| 19.6 to 20.3 | 11.9 | 72.2 | 189.7 | 351.5 | 527.9 | 290.8 |
| 20.3 to 21.1 | 17.2 | 114.2 | 276.3 | 534.7 | 783.1 | 423.1 |
| 21.1 to 21.8 | 10.5 | 63.1 | 182.0 | 281.6 | 449.5 | 242.6 |
| 21.8 to 22.6 | 8.3 | 63.7 | 152.0 | 260.2 | 426.5 | 223.6 |
| 22.6 to 23.3 | 5.1 | 32.8 | 80.9 | 147.1 | 198.1 | 113.3 |
| 23.3 to 24.1 | 5.6 | 31.6 | 71.8 | 140.2 | 227.2 | 110.4 |
| 24.1 to 24.8 | 7.5 | 46.8 | 131.1 | 206.3 | 335.4 | 167.8 |
| 24.8 to 25.6 | 15.9 | 84.6 | 226.1 | 417.8 | 572.7 | 300.9 |
| 25.6 to 26.4 | 11.4 | 60.0 | 142.4 | 262.6 | 421.7 | 201.2 |
| 26.4 to 27.1 | 10.6 | 54.8 | 140.7 | 267.4 | 362.8 | 187.2 |
| 27.1 to 27.9 | 9.2 | 48.5 | 112.3 | 231.5 | 298.7 | 155.2 |
| 27.9 to 28.6 | 1.2 | 6.7 | 24.1 | 33.6 | 42.5 | 24.3 |
| 28.6 to 29.4 | 0.4 | 2.7 | 5.6 | 11.5 | 11.6 | 7.1 |

These are the peaks of the mean spectrum at 20 K. A peak is a bin, 0.38 meV wide, that stands over three combined standard errors above the dip between it and any higher one. The search starts after the first bin that lies wholly above 0.1 THz, and at most the ten highest are listed.

| Energy (meV) | THz | S (fm² per meV and atom) | Standard error of S over ten batches of directions |
| --- | --- | --- | --- |
| 7.7 | 1.87 | 0.3640 | ±0.0095 |
| 10.7 | 2.59 | 0.4623 | ±0.0090 |
| 13.0 | 3.14 | 0.3050 | ±0.0077 |
| 15.6 | 3.78 | 0.1460 | ±0.0053 |
| 19.0 | 4.60 | 0.4583 | ±0.0145 |
| 20.9 | 5.05 | 0.4431 | ±0.0120 |
| 22.0 | 5.33 | 0.3322 | ±0.0124 |
| 24.3 | 5.87 | 0.2078 | ±0.0092 |
| 25.4 | 6.14 | 0.4346 | ±0.0083 |
| 26.9 | 6.51 | 0.3083 | ±0.0116 |

## Limits

As a test, six supercells were drawn from the harmonic phonons' own distribution of displacements, with zero-point motion. This is the rms force that the harmonic constants miss in them, as a share of the whole, at the first of 100, 300 and 600 K where it passes 40%. A large share need not shift an element's mean frequency much.

| T (K) | All atoms of ordering F2-9 | Cl | Br | Sr | Ba |
| --- | --- | --- | --- | --- | --- |
| 600 | 43% | 34% | 48% | 50% | 38% |

| T (K) | All atoms of ordering F2-1 | Cl | Br | Sr | Ba |
| --- | --- | --- | --- | --- | --- |
| 600 | 42% | 38% | 41% | 48% | 36% |

The bars cover the sampling alone. Incoherent scattering, absorption, scattering by several phonons and the modes' widths are left out, as is which Q and E an instrument can reach. In ordering F2-9 43% of the rms force at 600 K isn't harmonic, so its values at that temperature and above are rough. In ordering F2-1 42% of the rms force at 600 K isn't harmonic, so its values at that temperature and above are rough. No separate long-range electric term is added to the phonons, so the splitting of longitudinal from transverse optical modes is missing at Γ and rough near it.
